# The search for the structures of Na4Li4In5Cu5P6

The nominal charges in Na4Li4In5Cu5P6 are Na +1, Li +1, In +1, Cu +1 and P -3. A search relaxed 44176 starts, in cells of up to 48 atoms, and found 5396 distinct states, numbered from the lowest. These energies come from a learned interatomic potential, not from DFT, and are for static structures at zero pressure. They are in meV per atom above the lowest state. A structure is given by its space group, its conventional cell in Å and degrees, and one atom of each site, with its Wyckoff position and fractional coordinates. Wave vectors and meshes refer to the primitive cell that was calculated, which isn't always the one printed. An atom's neighbours are those within 1.2 times the distance of its nearest, with each distance scaled by the two atoms' covalent radii, and any within the sum of those radii.

## The course of the search

Of the states, 8 lie within 5 meV/atom of the lowest, 33 within 10, 517 within 25, 1973 within 50 and 4093 within 100. After the first search, 3 more lineages each began from starts of their own, and then all were merged. Before the merger the first search ended at +29.3 meV/atom, and the others at +17.3, +29.8 and +10.6. No start reached the lowest state directly: it came from changing or reordering another, so a lower state may well exist. Within 50 meV/atom of it, starts reached 1960 states, 1534 of them only once and 72 twice. By the Chao1 estimate about 16107 more in that range were missed.

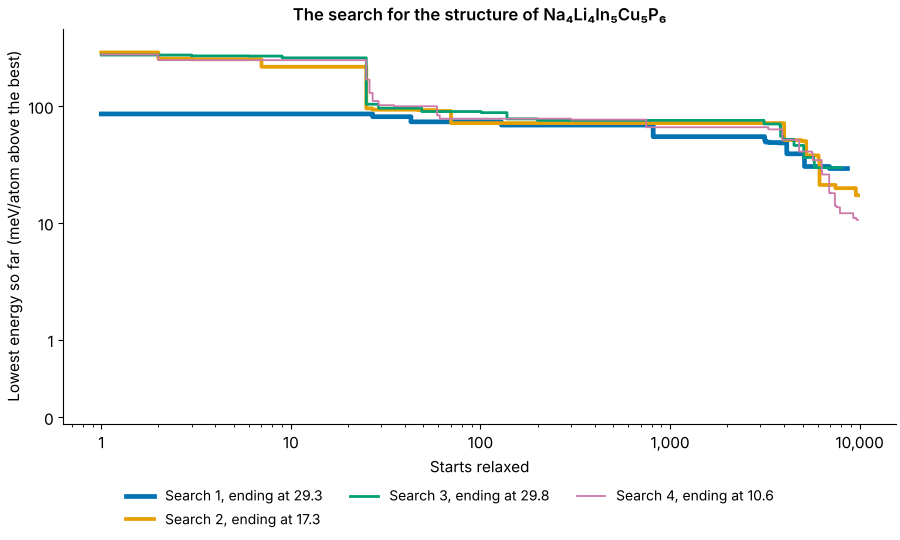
The lowest energy against the number of starts in 4 independent searches, which ended at 29.3, 17.3, 29.8 and 10.6 meV/atom above the lowest state. They were then merged, and 7,920 more starts, not shown, lowered it by 7.7 meV/atom. The energy axis is linear up to 1 meV/atom and logarithmic above.

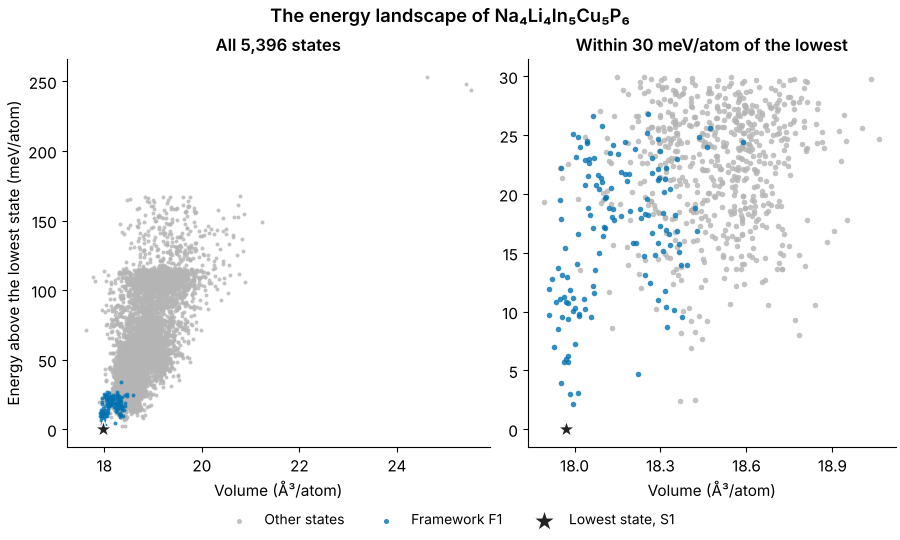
The energy and volume of the 5,396 states that the search relaxed fully, of which 754 lie within 30 meV/atom of the lowest. The lowest, S1, has space group Pm and 17.97 Å³/atom. Only the lower starts were followed to the end, so high states are under-counted. A framework's colour marks any state that loosely matches its geometry, in a cell of any size.

## The low-lying structures

S1, with 48 atoms in the cell that was calculated:
Pm; a 14.226, b 4.037, c 15.021, α 90.0, β 90.4, γ 90.0
Na 1a 0.377 0.000 0.118
Na 1a 0.170 0.000 0.327
Na 1b 0.059 0.500 0.472
Na 1a 0.437 0.000 0.802
Na 1a 0.668 0.000 0.344
Na 1b 0.550 0.500 0.195
Na 1b 0.528 0.500 0.459
Na 1a 0.880 0.000 0.532
Li 1b 0.183 0.500 0.636
Li 1b 0.037 0.500 0.218
Li 1a 0.378 0.000 0.469
Li 1b 0.880 0.500 0.089
Li 1b 0.703 0.500 0.055
Li 1a 0.873 0.000 0.221
Li 1a 0.710 0.000 0.935
Li 1a 0.840 0.000 0.804
In 1b 0.553 0.500 0.941
In 1b 0.349 0.500 0.313
In 1b 0.001 0.500 0.865
In 1b 0.254 0.500 0.802
In 1b 0.975 0.500 0.682
In 1a 0.121 0.000 0.950
In 1b 0.855 0.500 0.362
In 1a 0.636 0.000 0.731
In 1b 0.771 0.500 0.655
In 1b 0.392 0.500 0.637
Cu 1a 0.299 0.000 0.937
Cu 1b 0.241 0.500 0.039
Cu 1a 0.161 0.000 0.130
Cu 1a 0.207 0.000 0.526
Cu 1a 0.132 0.000 0.765
Cu 1a 0.900 0.000 0.973
Cu 1b 0.053 0.500 0.046
Cu 1a 0.707 0.000 0.156
Cu 1a 0.669 0.000 0.544
Cu 1b 0.695 0.500 0.824
P 1a 0.991 0.000 0.105
P 1b 0.217 0.500 0.194
P 1a 0.461 0.000 0.317
P 1b 0.272 0.500 0.480
P 1a 0.075 0.000 0.618
P 1b 0.371 0.500 0.940
P 1a 0.586 0.000 0.052
P 1b 0.756 0.500 0.216
P 1a 0.968 0.000 0.362
P 1b 0.724 0.500 0.484
P 1a 0.508 0.000 0.604
P 1b 0.821 0.500 0.924
Na has 3 to 6 P at 2.80–3.38 Å; Li has 2 to 4 P at 2.42–2.73 Å; In has 1 to 4 P at 2.57–2.99 Å; Cu has 1 to 3 P at 2.26–2.46 Å; In–Cu contacts of 2.54–2.59 Å.
Volume 17.97 Å³/atom. Energy 0.0 meV/atom.
By those neighbours, the Na polyhedra share corners and edges with one another and form a three-dimensional network; the Li polyhedra share corners and edges with one another and form chains; the In polyhedra share corners with one another and form isolated groups and chains; the Cu polyhedra share corners with one another and form chains. All the bonds between cations and anions together form a three-dimensional network.

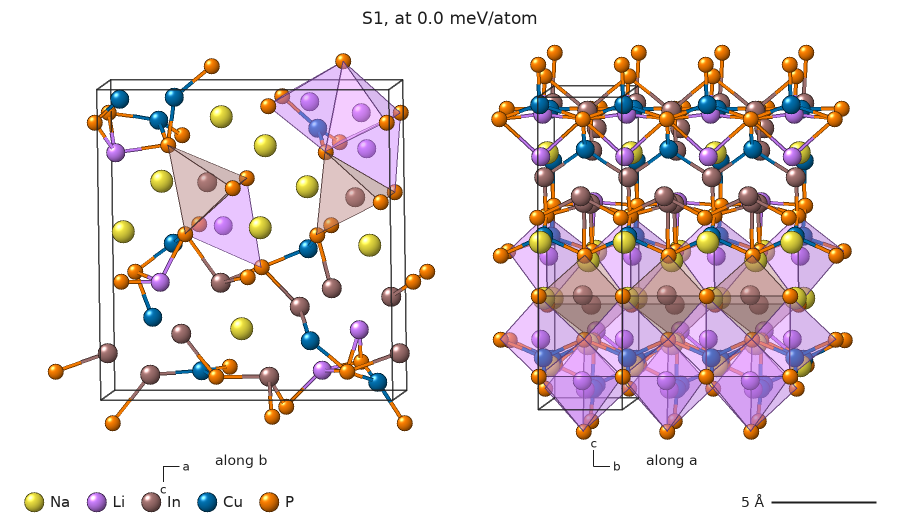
S1, at 0.0 meV/atom, seen along b (left) and along a (right), with its conventional cell outlined. Polyhedra are drawn round Li and In where four to nine neighbours enclose it, and the bonds of Na are left out.

S2, with 48 atoms in the cell that was calculated:
Pm; a 14.242, b 4.044, c 14.996, α 90.0, β 90.1, γ 90.0
Na 1a 0.377 0.000 0.118
Na 1a 0.168 0.000 0.329
Na 1b 0.055 0.500 0.477
Na 1a 0.438 0.000 0.803
Na 1a 0.666 0.000 0.343
Na 1b 0.550 0.500 0.194
Na 1b 0.527 0.500 0.459
Na 1a 0.853 0.000 0.789
Li 1b 0.185 0.500 0.637
Li 1b 0.038 0.500 0.218
Li 1a 0.378 0.000 0.469
Li 1b 0.880 0.500 0.092
Li 1b 0.705 0.500 0.054
Li 1a 0.874 0.000 0.224
Li 1a 0.859 0.000 0.517
Li 1a 0.714 0.000 0.935
In 1b 0.554 0.500 0.941
In 1b 0.349 0.500 0.314
In 1b 0.005 0.500 0.863
In 1b 0.255 0.500 0.803
In 1b 0.976 0.500 0.676
In 1a 0.121 0.000 0.951
In 1b 0.854 0.500 0.363
In 1a 0.636 0.000 0.731
In 1b 0.771 0.500 0.648
In 1b 0.392 0.500 0.638
Cu 1a 0.299 0.000 0.937
Cu 1b 0.241 0.500 0.040
Cu 1a 0.162 0.000 0.132
Cu 1a 0.207 0.000 0.525
Cu 1a 0.134 0.000 0.767
Cu 1a 0.898 0.000 0.979
Cu 1b 0.052 0.500 0.046
Cu 1a 0.709 0.000 0.155
Cu 1a 0.670 0.000 0.544
Cu 1b 0.697 0.500 0.824
P 1a 0.992 0.000 0.108
P 1b 0.217 0.500 0.196
P 1a 0.461 0.000 0.316
P 1b 0.272 0.500 0.480
P 1a 0.078 0.000 0.620
P 1b 0.371 0.500 0.942
P 1a 0.587 0.000 0.052
P 1b 0.756 0.500 0.216
P 1a 0.963 0.000 0.372
P 1b 0.721 0.500 0.481
P 1a 0.508 0.000 0.604
P 1b 0.823 0.500 0.927
Na has 2 to 6 P at 2.79–3.38 Å; Li has 3 or 4 P at 2.42–2.87 Å; In has 1 to 4 P at 2.56–3.00 Å; Cu has 1 to 3 P at 2.27–2.47 Å; In–Cu contacts of 2.54 Å.
Volume 17.99 Å³/atom. Energy +2.2 meV/atom.
By those neighbours, the Na polyhedra share corners and edges with one another and form chains and sheets; the Li polyhedra share corners and edges with one another and form chains; the In polyhedra share corners with one another and form isolated groups and chains; the Cu polyhedra share corners with one another and form chains. All the bonds between cations and anions together form a three-dimensional network.

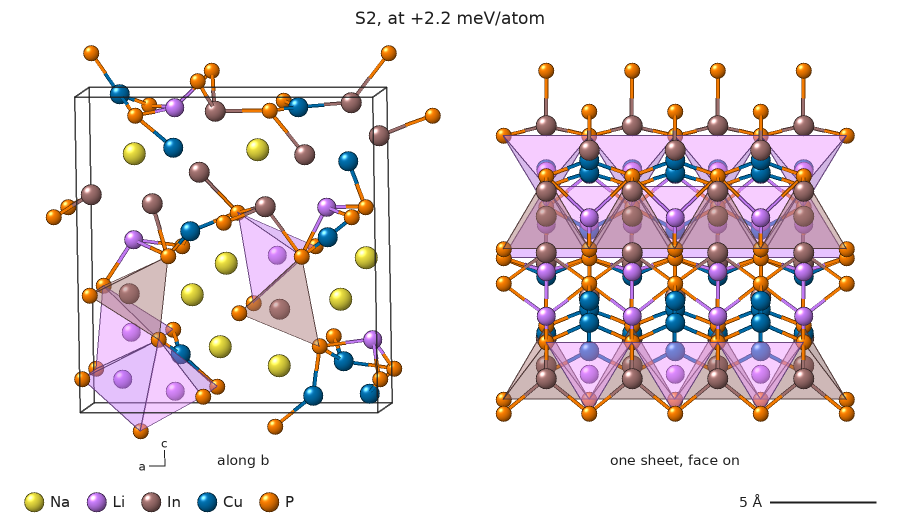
S2, at +2.2 meV/atom, seen along b (left) and as one sheet, face on (right), with its conventional cell outlined. Polyhedra are drawn round Li and In where four to nine neighbours enclose it, and the bonds of Na are left out.

S3, with 48 atoms in the cell that was calculated:
P1; a 4.063, b 14.360, c 15.111, α 90.0, β 90.0, γ 90.5
Na 0.996 0.171 0.334
Na 0.488 0.022 0.233
Na 0.503 0.047 0.480
Na 0.996 0.369 0.127
Na 0.004 0.662 0.342
Na 0.502 0.546 0.204
Na 0.503 0.523 0.458
Na 0.009 0.848 0.789
Li 0.499 0.203 0.632
Li 0.989 0.148 0.141
Li 0.999 0.481 0.908
Li 0.001 0.368 0.480
Li 0.506 0.681 0.049
Li 0.016 0.863 0.216
Li 0.009 0.851 0.510
Li 0.016 0.696 0.935
In 0.485 0.203 0.021
In 0.499 0.347 0.320
In 0.497 0.999 0.865
In 0.495 0.306 0.793
In 0.992 0.156 0.796
In 0.495 0.974 0.677
In 0.509 0.846 0.360
In 0.008 0.628 0.736
In 0.507 0.771 0.645
In 0.501 0.460 0.684
Cu 0.991 0.286 0.930
Cu 0.502 0.513 0.015
Cu 0.999 0.197 0.523
Cu 0.977 0.088 0.962
Cu 0.055 0.882 0.980
Cu 0.577 0.850 0.089
Cu 0.462 0.017 0.040
Cu 0.006 0.700 0.152
Cu 0.004 0.673 0.547
Cu 0.512 0.702 0.817
P 0.961 0.982 0.098
P 0.492 0.220 0.198
P 0.002 0.457 0.325
P 0.500 0.251 0.469
P 0.996 0.085 0.635
P 0.495 0.370 0.952
P 0.004 0.575 0.055
P 0.507 0.752 0.211
P 0.010 0.956 0.370
P 0.505 0.718 0.478
P 0.003 0.517 0.594
P 0.534 0.812 0.928
Na has 2 to 6 P at 2.83–3.34 Å; Li has 3 or 4 P at 2.43–2.83 Å; In has 1 to 4 P at 2.56–2.86 Å; Cu has 1 to 3 P at 2.27–2.56 Å; In–Cu contacts of 2.60 Å.
Volume 18.37 Å³/atom. Energy +2.4 meV/atom.
By those neighbours, the Na polyhedra share corners and edges with one another and form chains; the Li polyhedra share corners and edges with one another and form chains; the In polyhedra share corners with one another and form isolated groups and chains; the Cu polyhedra share corners and edges with one another and form chains. All the bonds between cations and anions together form sheets.

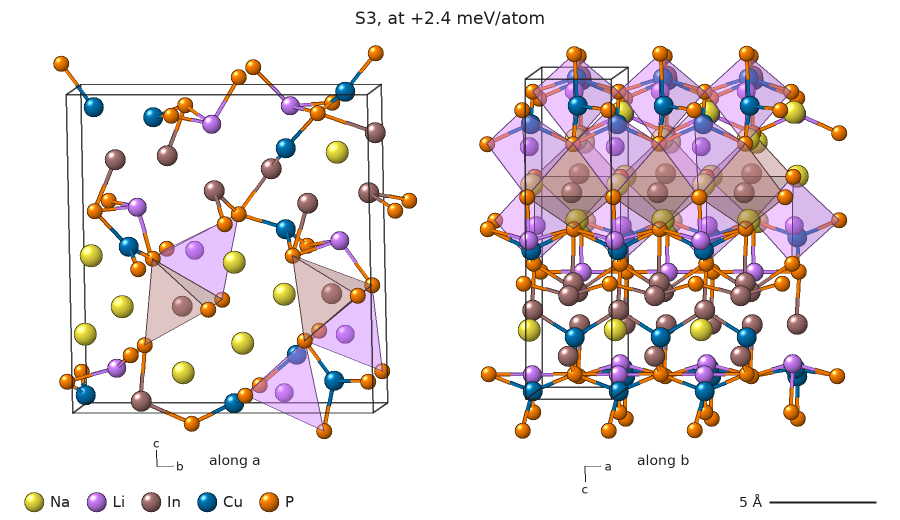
S3, at +2.4 meV/atom, seen along a (left) and along b (right), with its conventional cell outlined. Polyhedra are drawn round Li and In where four to nine neighbours enclose it, and the bonds of Na are left out.

S4, with 48 atoms in the cell that was calculated:
Pm; a 14.338, b 4.035, c 15.288, α 90.0, β 91.0, γ 90.0
Na 1b 0.164 0.500 0.331
Na 1a 0.019 0.000 0.239
Na 1a 0.043 0.000 0.483
Na 1b 0.364 0.500 0.122
Na 1b 0.657 0.500 0.344
Na 1a 0.542 0.000 0.203
Na 1a 0.518 0.000 0.456
Na 1b 0.846 0.500 0.789
Li 1a 0.211 0.000 0.626
Li 1b 0.476 0.500 0.911
Li 1b 0.363 0.500 0.475
Li 1a 0.865 0.000 0.089
Li 1a 0.683 0.000 0.052
Li 1b 0.860 0.500 0.224
Li 1b 0.848 0.500 0.511
Li 1b 0.695 0.500 0.934
In 1a 0.339 0.000 0.314
In 1a 0.990 0.000 0.872
In 1a 0.315 0.000 0.796
In 1b 0.170 0.500 0.779
In 1a 0.978 0.000 0.683
In 1b 0.110 0.500 0.961
In 1a 0.842 0.000 0.363
In 1b 0.628 0.500 0.732
In 1a 0.772 0.000 0.644
In 1a 0.464 0.000 0.684
Cu 1b 0.290 0.500 0.930
Cu 1a 0.229 0.000 0.039
Cu 1a 0.512 0.000 0.015
Cu 1b 0.148 0.500 0.137
Cu 1b 0.193 0.500 0.518
Cu 1b 0.885 0.500 0.976
Cu 1a 0.043 0.000 0.053
Cu 1b 0.696 0.500 0.157
Cu 1b 0.669 0.500 0.546
Cu 1a 0.702 0.000 0.814
P 1b 0.977 0.500 0.106
P 1a 0.211 0.000 0.192
P 1b 0.450 0.500 0.321
P 1a 0.247 0.000 0.464
P 1b 0.083 0.500 0.630
P 1a 0.364 0.000 0.958
P 1b 0.576 0.500 0.055
P 1a 0.748 0.000 0.216
P 1b 0.952 0.500 0.375
P 1a 0.716 0.000 0.480
P 1b 0.513 0.500 0.592
P 1a 0.808 0.000 0.927
Na has 2 to 6 P at 2.86–3.27 Å; Li has 3 or 4 P at 2.48–2.80 Å; In has 1 to 4 P at 2.56–2.95 Å; Cu has 1 to 3 P at 2.27–2.49 Å; In–Cu contacts of 2.59 Å.
Volume 18.42 Å³/atom. Energy +2.5 meV/atom.
By those neighbours, the Na polyhedra share corners and edges with one another and form chains; the Li polyhedra share corners and edges with one another and form chains; the In polyhedra share corners with one another and form isolated groups and chains; the Cu polyhedra share corners with one another and form chains. All the bonds between cations and anions together form sheets.

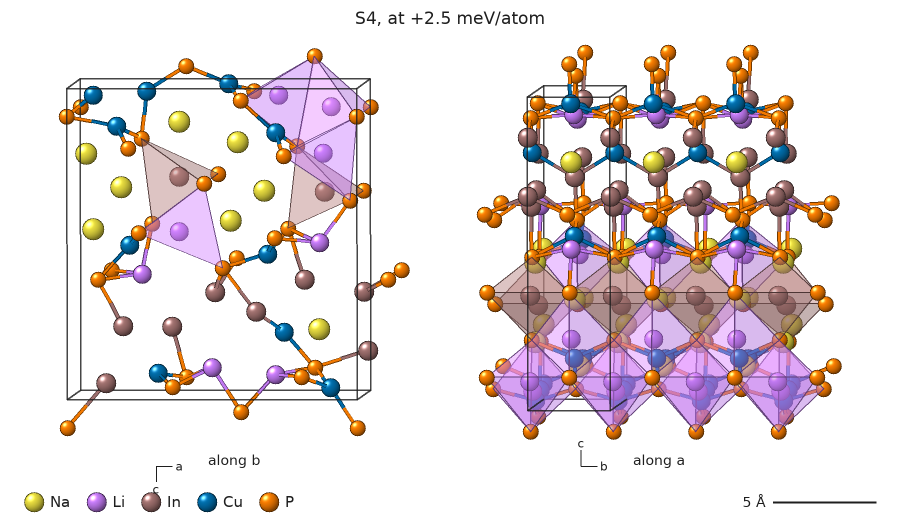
S4, at +2.5 meV/atom, seen along b (left) and along a (right), with its conventional cell outlined. Polyhedra are drawn round Li and In where four to nine neighbours enclose it, and the bonds of Na are left out.

S5, with 48 atoms in the cell that was calculated:
Pm; a 14.200, b 4.047, c 15.020, α 90.0, β 90.3, γ 90.0
Na 1a 0.377 0.000 0.874
Na 1b 0.072 0.500 0.537
Na 1a 0.436 0.000 0.194
Na 1a 0.667 0.000 0.656
Na 1b 0.549 0.500 0.802
Na 1b 0.528 0.500 0.542
Na 1a 0.884 0.000 0.471
Na 1a 0.852 0.000 0.211
Li 1b 0.186 0.500 0.363
Li 1a 0.150 0.000 0.704
Li 1b 0.031 0.500 0.782
Li 1a 0.381 0.000 0.529
Li 1b 0.878 0.500 0.910
Li 1b 0.703 0.500 0.944
Li 1a 0.872 0.000 0.780
Li 1a 0.711 0.000 0.065
In 1b 0.551 0.500 0.056
In 1b 0.343 0.500 0.680
In 1b 0.003 0.500 0.136
In 1b 0.255 0.500 0.196
In 1b 0.978 0.500 0.322
In 1a 0.120 0.000 0.051
In 1b 0.860 0.500 0.640
In 1a 0.635 0.000 0.269
In 1b 0.769 0.500 0.350
In 1b 0.396 0.500 0.360
Cu 1a 0.299 0.000 0.053
Cu 1b 0.240 0.500 0.955
Cu 1a 0.161 0.000 0.873
Cu 1a 0.210 0.000 0.474
Cu 1a 0.132 0.000 0.235
Cu 1a 0.895 0.000 0.022
Cu 1b 0.050 0.500 0.956
Cu 1a 0.707 0.000 0.844
Cu 1a 0.672 0.000 0.457
Cu 1b 0.694 0.500 0.175
P 1a 0.990 0.000 0.895
P 1b 0.210 0.500 0.798
P 1a 0.457 0.000 0.683
P 1b 0.278 0.500 0.512
P 1a 0.077 0.000 0.383
P 1b 0.369 0.500 0.057
P 1a 0.585 0.000 0.945
P 1b 0.756 0.500 0.783
P 1a 0.974 0.000 0.642
P 1b 0.725 0.500 0.520
P 1a 0.511 0.000 0.396
P 1b 0.821 0.500 0.074
Na has 2 to 6 P at 2.82–3.41 Å; Li has 3 to 5 P at 2.41–3.04 Å; In has 1 to 4 P at 2.59–2.97 Å; Cu has 1 to 3 P at 2.26–2.47 Å; In–Cu contacts of 2.54 Å.
Volume 17.98 Å³/atom. Energy +3.0 meV/atom.
By those neighbours, the Na polyhedra share corners and edges with one another and form chains and sheets; the Li polyhedra share corners and edges with one another and form chains; the In polyhedra share corners with one another and form isolated groups and chains; the Cu polyhedra share corners with one another and form chains. All the bonds between cations and anions together form a three-dimensional network.

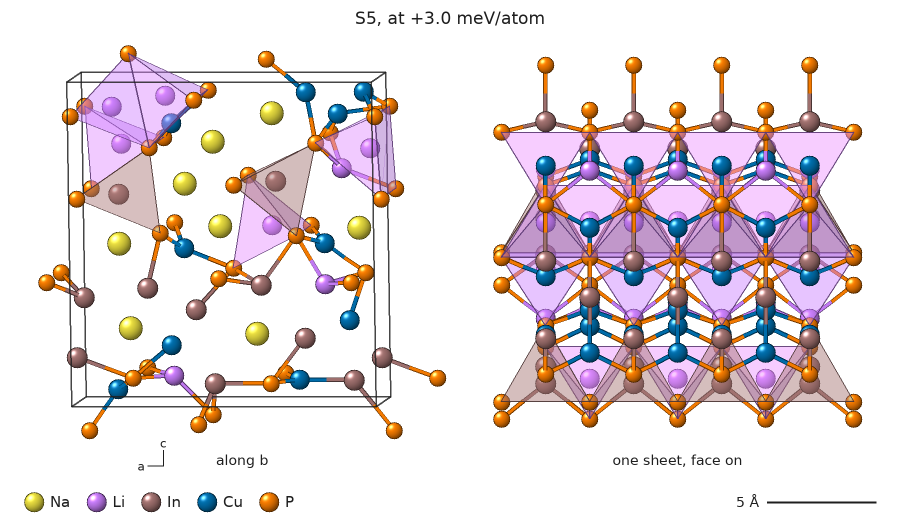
S5, at +3.0 meV/atom, seen along b (left) and as one sheet, face on (right), with its conventional cell outlined. Polyhedra are drawn round Li and In where four to nine neighbours enclose it, and the bonds of Na are left out.

S6, with 48 atoms in the cell that was calculated:
Pm; a 14.208, b 4.045, c 15.043, α 90.0, β 90.4, γ 90.0
Na 1b 0.377 0.500 0.120
Na 1b 0.172 0.500 0.327
Na 1a 0.060 0.000 0.471
Na 1b 0.435 0.500 0.801
Na 1b 0.662 0.500 0.345
Na 1a 0.550 0.000 0.196
Na 1b 0.879 0.500 0.530
Na 1b 0.851 0.500 0.790
Li 1a 0.185 0.000 0.635
Li 1a 0.038 0.000 0.219
Li 1b 0.384 0.500 0.467
Li 1a 0.880 0.000 0.090
Li 1a 0.703 0.000 0.055
Li 1b 0.872 0.500 0.220
Li 1a 0.542 0.000 0.483
Li 1b 0.710 0.500 0.935
In 1a 0.552 0.000 0.941
In 1a 0.353 0.000 0.315
In 1a 0.002 0.000 0.866
In 1a 0.252 0.000 0.803
In 1a 0.977 0.000 0.680
In 1b 0.120 0.500 0.951
In 1a 0.854 0.000 0.360
In 1b 0.633 0.500 0.729
In 1a 0.767 0.000 0.650
In 1a 0.390 0.000 0.634
Cu 1b 0.299 0.500 0.938
Cu 1a 0.241 0.000 0.040
Cu 1b 0.162 0.500 0.131
Cu 1b 0.208 0.500 0.525
Cu 1b 0.131 0.500 0.765
Cu 1b 0.896 0.500 0.978
Cu 1a 0.054 0.000 0.047
Cu 1b 0.706 0.500 0.156
Cu 1b 0.667 0.500 0.541
Cu 1a 0.693 0.000 0.824
P 1b 0.992 0.500 0.106
P 1a 0.218 0.000 0.195
P 1b 0.463 0.500 0.318
P 1a 0.272 0.000 0.479
P 1b 0.076 0.500 0.618
P 1a 0.370 0.000 0.940
P 1b 0.585 0.500 0.052
P 1a 0.756 0.000 0.215
P 1b 0.966 0.500 0.362
P 1a 0.719 0.000 0.480
P 1b 0.508 0.500 0.599
P 1a 0.820 0.000 0.926
Na has 2 to 6 P at 2.83–3.38 Å; Li has 3 or 4 P at 2.42–2.72 Å; In has 1 to 4 P at 2.55–2.98 Å; Cu has 1 to 3 P at 2.26–2.45 Å; In–Cu contacts of 2.54 Å.
Volume 18.01 Å³/atom. Energy +3.1 meV/atom.
By those neighbours, the Na polyhedra share corners and edges with one another and form chains and sheets; the Li polyhedra share corners and edges with one another and form chains; the In polyhedra share corners with one another and form isolated groups and chains; the Cu polyhedra share corners with one another and form chains. All the bonds between cations and anions together form a three-dimensional network.

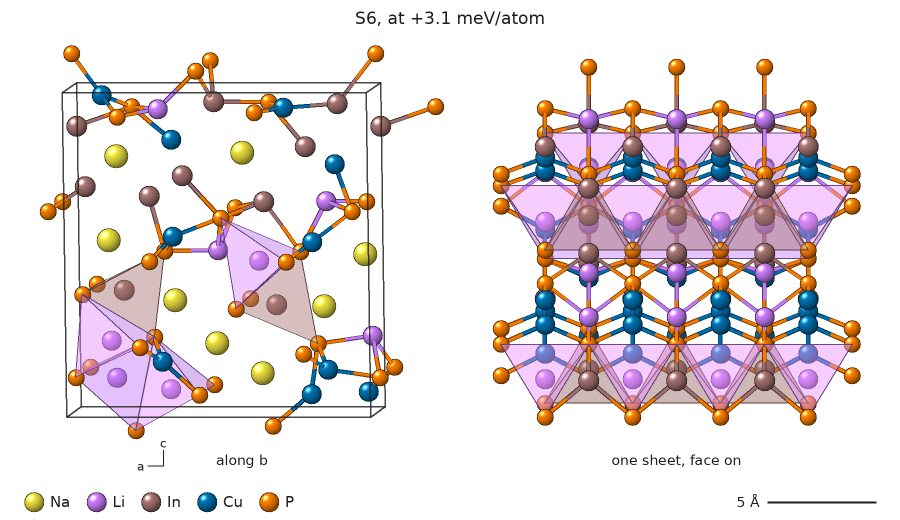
S6, at +3.1 meV/atom, seen along b (left) and as one sheet, face on (right), with its conventional cell outlined. Polyhedra are drawn round Li and In where four to nine neighbours enclose it, and the bonds of Na are left out.

S7, with 48 atoms in the cell that was calculated:
Pm; a 14.185, b 4.038, c 15.046, α 90.0, β 90.7, γ 90.0
Na 1b 0.378 0.500 0.118
Na 1b 0.170 0.500 0.326
Na 1b 0.436 0.500 0.802
Na 1b 0.670 0.500 0.345
Na 1a 0.552 0.000 0.197
Na 1a 0.527 0.000 0.458
Na 1b 0.880 0.500 0.532
Na 1b 0.849 0.500 0.791
Li 1a 0.183 0.000 0.633
Li 1a 0.040 0.000 0.219
Li 1a 0.063 0.000 0.476
Li 1b 0.373 0.500 0.468
Li 1a 0.881 0.000 0.093
Li 1a 0.705 0.000 0.057
Li 1b 0.878 0.500 0.225
Li 1b 0.710 0.500 0.936
In 1a 0.552 0.000 0.944
In 1a 0.349 0.000 0.312
In 1a 0.001 0.000 0.866
In 1a 0.251 0.000 0.801
In 1a 0.975 0.000 0.680
In 1b 0.120 0.500 0.950
In 1a 0.861 0.000 0.366
In 1b 0.632 0.500 0.730
In 1a 0.765 0.000 0.651
In 1a 0.389 0.000 0.636
Cu 1b 0.298 0.500 0.936
Cu 1a 0.242 0.000 0.038
Cu 1b 0.162 0.500 0.130
Cu 1b 0.198 0.500 0.519
Cu 1b 0.129 0.500 0.764
Cu 1b 0.895 0.500 0.980
Cu 1a 0.053 0.000 0.047
Cu 1b 0.711 0.500 0.158
Cu 1b 0.669 0.500 0.544
Cu 1a 0.692 0.000 0.825
P 1b 0.992 0.500 0.107
P 1a 0.218 0.000 0.192
P 1b 0.461 0.500 0.318
P 1a 0.263 0.000 0.475
P 1b 0.072 0.500 0.616
P 1a 0.370 0.000 0.939
P 1b 0.587 0.500 0.055
P 1a 0.760 0.000 0.219
P 1b 0.974 0.500 0.369
P 1a 0.723 0.000 0.481
P 1b 0.505 0.500 0.601
P 1a 0.820 0.000 0.927
Na has 2 to 6 P at 2.79–3.37 Å; Li has 3 to 5 P at 2.42–2.92 Å; In has 1 to 4 P at 2.57–3.00 Å; Cu has 1 to 3 P at 2.26–2.49 Å; In–Cu contacts of 2.54 Å.
Volume 17.95 Å³/atom. Energy +3.9 meV/atom.
By those neighbours, the Na polyhedra share corners and edges with one another and form chains and a three-dimensional network; the Li polyhedra share corners, edges and faces with one another and form chains; the In polyhedra share corners with one another and form isolated groups and chains; the Cu polyhedra share corners with one another and form chains. All the bonds between cations and anions together form a three-dimensional network.

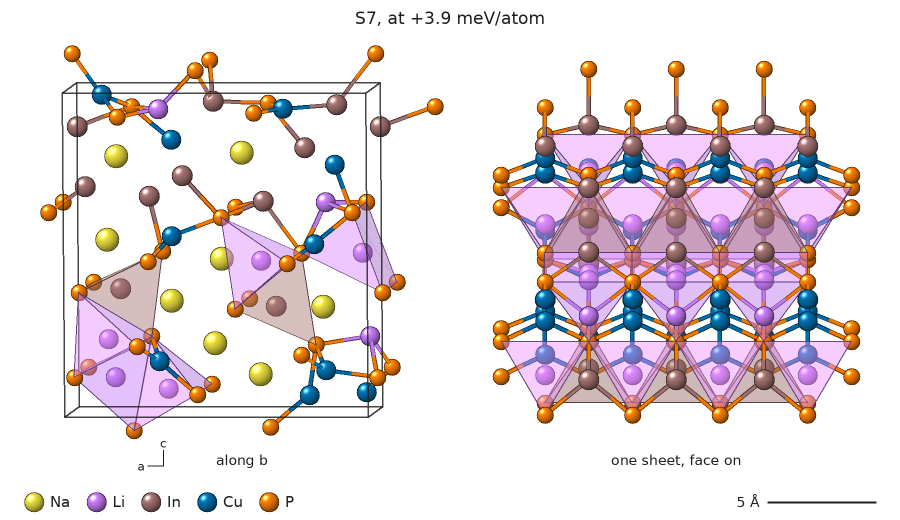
S7, at +3.9 meV/atom, seen along b (left) and as one sheet, face on (right), with its conventional cell outlined. Polyhedra are drawn round Li and In where four to nine neighbours enclose it, and the bonds of Na are left out.

S8, with 48 atoms in the cell that was calculated:
Pm; a 14.243, b 4.045, c 15.182, α 90.0, β 91.2, γ 90.0
Na 1b 0.372 0.500 0.120
Na 1a 0.073 0.000 0.463
Na 1b 0.490 0.500 0.877
Na 1b 0.669 0.500 0.339
Na 1a 0.547 0.000 0.200
Na 1a 0.531 0.000 0.445
Na 1b 0.886 0.500 0.524
Na 1b 0.845 0.500 0.786
Li 1a 0.195 0.000 0.633
Li 1b 0.150 0.500 0.298
Li 1a 0.026 0.000 0.218
Li 1b 0.381 0.500 0.467
Li 1a 0.867 0.000 0.086
Li 1a 0.685 0.000 0.049
Li 1b 0.867 0.500 0.220
Li 1b 0.701 0.500 0.933
In 1a 0.339 0.000 0.317
In 1a 0.992 0.000 0.868
In 1a 0.311 0.000 0.790
In 1b 0.165 0.500 0.777
In 1a 0.977 0.000 0.679
In 1b 0.110 0.500 0.959
In 1a 0.861 0.000 0.356
In 1b 0.630 0.500 0.721
In 1a 0.768 0.000 0.641
In 1a 0.419 0.000 0.634
Cu 1b 0.291 0.500 0.934
Cu 1a 0.229 0.000 0.041
Cu 1a 0.513 0.000 0.014
Cu 1b 0.151 0.500 0.133
Cu 1b 0.213 0.500 0.525
Cu 1b 0.889 0.500 0.973
Cu 1a 0.041 0.000 0.047
Cu 1b 0.703 0.500 0.154
Cu 1b 0.679 0.500 0.536
Cu 1a 0.700 0.000 0.811
P 1b 0.981 0.500 0.105
P 1a 0.205 0.000 0.199
P 1b 0.452 0.500 0.313
P 1a 0.279 0.000 0.487
P 1b 0.082 0.500 0.620
P 1a 0.365 0.000 0.954
P 1b 0.579 0.500 0.053
P 1a 0.755 0.000 0.214
P 1b 0.976 0.500 0.358
P 1a 0.729 0.000 0.472
P 1b 0.519 0.500 0.584
P 1a 0.810 0.000 0.923
Na has 2 to 6 P at 2.84–3.37 Å; Li has 3 to 5 P at 2.40–3.03 Å; In has 1 to 4 P at 2.58–2.96 Å; Cu has 1 to 3 P at 2.28–2.46 Å.
Volume 18.22 Å³/atom. Energy +4.7 meV/atom.
By those neighbours, the Na polyhedra share corners, edges and faces with one another and form chains; the Li polyhedra share corners and edges with one another and form chains; the In polyhedra share corners with one another and form isolated groups and chains; the Cu polyhedra share corners with one another and form chains. All the bonds between cations and anions together form sheets.

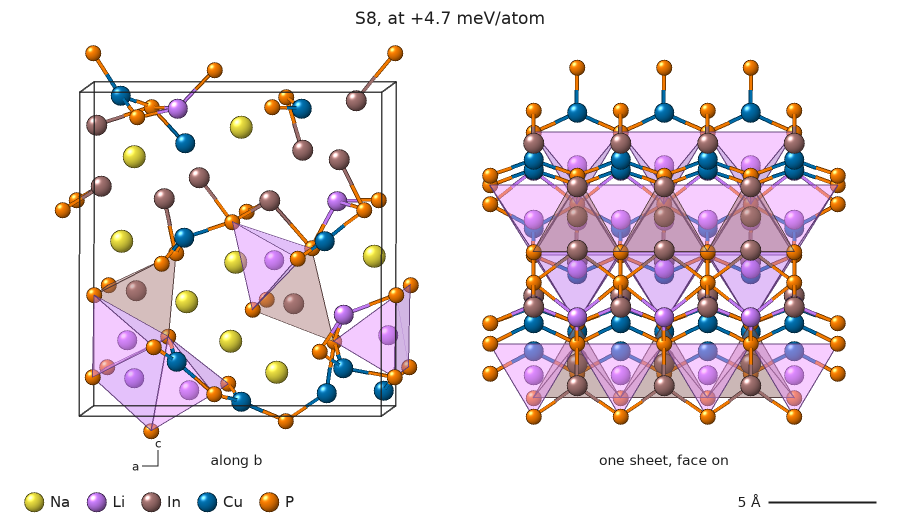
S8, at +4.7 meV/atom, seen along b (left) and as one sheet, face on (right), with its conventional cell outlined. Polyhedra are drawn round Li and In where four to nine neighbours enclose it, and the bonds of Na are left out.

S9, with 48 atoms in the cell that was calculated:
Pm; a 14.217, b 4.039, c 15.028, α 90.0, β 90.8, γ 90.0
Na 1a 0.380 0.000 0.109
Na 1a 0.175 0.000 0.318
Na 1b 0.064 0.500 0.463
Na 1a 0.438 0.000 0.794
Na 1a 0.677 0.000 0.333
Na 1b 0.557 0.500 0.185
Na 1b 0.531 0.500 0.452
Na 1a 0.882 0.000 0.520
Li 1b 0.184 0.500 0.628
Li 1b 0.039 0.500 0.211
Li 1a 0.381 0.000 0.461
Li 1b 0.712 0.500 0.043
Li 1a 0.879 0.000 0.212
Li 1a 0.667 0.000 0.532
Li 1a 0.709 0.000 0.923
Li 1a 0.844 0.000 0.797
In 1b 0.554 0.500 0.933
In 1b 0.354 0.500 0.304
In 1b 0.004 0.500 0.856
In 1b 0.253 0.500 0.794
In 1b 0.978 0.500 0.673
In 1a 0.123 0.000 0.941
In 1b 0.863 0.500 0.352
In 1a 0.638 0.000 0.723
In 1b 0.775 0.500 0.645
In 1b 0.388 0.500 0.630
Cu 1a 0.300 0.000 0.929
Cu 1b 0.241 0.500 0.030
Cu 1a 0.163 0.000 0.122
Cu 1a 0.210 0.000 0.517
Cu 1a 0.129 0.000 0.758
Cu 1a 0.890 0.000 0.975
Cu 1b 0.886 0.500 0.092
Cu 1b 0.052 0.500 0.033
Cu 1a 0.715 0.000 0.144
Cu 1b 0.697 0.500 0.816
P 1a 0.993 0.000 0.098
P 1b 0.220 0.500 0.186
P 1a 0.467 0.000 0.309
P 1b 0.274 0.500 0.471
P 1a 0.077 0.000 0.609
P 1b 0.372 0.500 0.932
P 1a 0.590 0.000 0.043
P 1b 0.767 0.500 0.202
P 1a 0.975 0.000 0.352
P 1b 0.732 0.500 0.470
P 1a 0.503 0.000 0.600
P 1b 0.825 0.500 0.914
Na has 3 to 6 P at 2.86–3.35 Å; Li has 2 to 5 P at 2.37–3.07 Å; In has 1 to 4 P at 2.57–3.01 Å; Cu has 1 to 4 P at 2.26–2.79 Å; In–Cu contacts of 2.53–2.59 Å.
Volume 17.98 Å³/atom. Energy +5.7 meV/atom.
By those neighbours, the Na polyhedra share corners and edges with one another and form a three-dimensional network; the Li polyhedra share corners and edges with one another and form chains; the In polyhedra share corners with one another and form isolated groups and chains; the Cu polyhedra share corners and edges with one another and form chains. All the bonds between cations and anions together form a three-dimensional network.

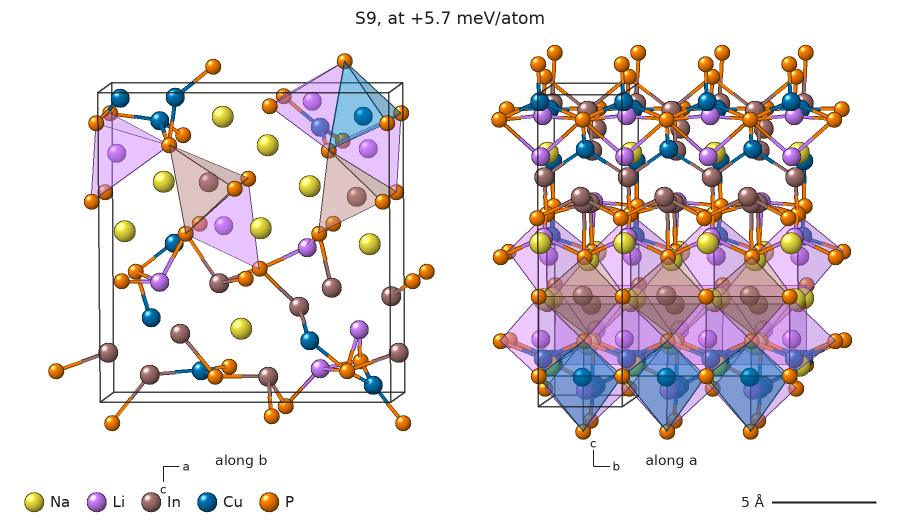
S9, at +5.7 meV/atom, seen along b (left) and along a (right), with its conventional cell outlined. Polyhedra are drawn round Li, In and Cu where four to nine neighbours enclose it, and the bonds of Na are left out.

S10, with 48 atoms in the cell that was calculated:
Pm; a 14.287, b 4.043, c 14.929, α 90.0, β 90.3, γ 90.0
Na 1b 0.817 0.500 0.336
Na 1a 0.965 0.000 0.244
Na 1a 0.942 0.000 0.484
Na 1b 0.616 0.500 0.117
Na 1b 0.331 0.500 0.351
Na 1a 0.445 0.000 0.200
Na 1a 0.472 0.000 0.468
Na 1b 0.141 0.500 0.794
Li 1a 0.813 0.000 0.641
Li 1b 0.568 0.500 0.808
Li 1b 0.619 0.500 0.477
Li 1a 0.292 0.000 0.060
Li 1a 0.114 0.000 0.096
Li 1b 0.125 0.500 0.229
Li 1b 0.139 0.500 0.529
Li 1b 0.278 0.500 0.943
In 1a 0.440 0.000 0.942
In 1a 0.642 0.000 0.318
In 1a 0.988 0.000 0.867
In 1a 0.738 0.000 0.804
In 1a 0.022 0.000 0.681
In 1b 0.871 0.500 0.957
In 1a 0.149 0.000 0.373
In 1b 0.368 0.500 0.748
In 1a 0.228 0.000 0.658
In 1a 0.604 0.000 0.648
Cu 1b 0.694 0.500 0.932
Cu 1a 0.751 0.000 0.040
Cu 1b 0.829 0.500 0.136
Cu 1b 0.790 0.500 0.531
Cu 1b 0.858 0.500 0.772
Cu 1a 0.939 0.000 0.053
Cu 1b 0.095 0.500 0.983
Cu 1b 0.289 0.500 0.161
Cu 1b 0.330 0.500 0.556
Cu 1a 0.293 0.000 0.831
P 1b 0.002 0.500 0.112
P 1a 0.770 0.000 0.198
P 1b 0.532 0.500 0.326
P 1a 0.724 0.000 0.486
P 1b 0.919 0.500 0.627
P 1a 0.620 0.000 0.939
P 1b 0.409 0.500 0.056
P 1a 0.239 0.000 0.222
P 1b 0.038 0.500 0.382
P 1a 0.280 0.000 0.491
P 1b 0.490 0.500 0.617
P 1a 0.170 0.000 0.933
Na has 2 to 6 P at 2.76–3.34 Å; Li has 3 or 4 P at 2.47–3.06 Å; In has 1 to 4 P at 2.56–2.97 Å; Cu has 1 to 3 P at 2.28–2.49 Å; In–Cu contacts of 2.56 Å.
Volume 17.96 Å³/atom. Energy +5.8 meV/atom.
By those neighbours, the Na polyhedra share corners and edges with one another and form chains; the Li polyhedra share corners and edges with one another and form chains; the In polyhedra share corners with one another and form isolated groups and chains; the Cu polyhedra share corners with one another and form chains. All the bonds between cations and anions together form a three-dimensional network.

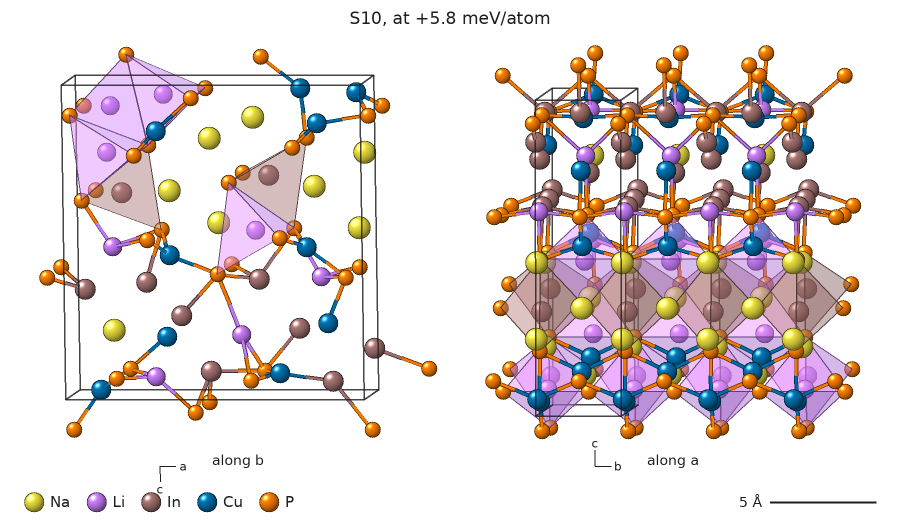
S10, at +5.8 meV/atom, seen along b (left) and along a (right), with its conventional cell outlined. Polyhedra are drawn round Li and In where four to nine neighbours enclose it, and the bonds of Na are left out.

S11, with 48 atoms in the cell that was calculated:
Pm; a 14.204, b 4.033, c 15.059, α 90.0, β 90.5, γ 90.0
Na 1b 0.379 0.500 0.108
Na 1b 0.175 0.500 0.323
Na 1a 0.065 0.000 0.465
Na 1b 0.444 0.500 0.793
Na 1b 0.673 0.500 0.336
Na 1a 0.555 0.000 0.186
Na 1a 0.533 0.000 0.452
Na 1b 0.884 0.500 0.524
Li 1a 0.238 0.000 0.029
Li 1a 0.188 0.000 0.628
Li 1a 0.040 0.000 0.211
Li 1b 0.384 0.500 0.462
Li 1a 0.710 0.000 0.044
Li 1b 0.877 0.500 0.215
Li 1b 0.713 0.500 0.925
Li 1b 0.848 0.500 0.800
In 1a 0.558 0.000 0.932
In 1a 0.354 0.000 0.307
In 1a 0.008 0.000 0.854
In 1a 0.260 0.000 0.792
In 1a 0.980 0.000 0.673
In 1b 0.124 0.500 0.945
In 1a 0.860 0.000 0.356
In 1b 0.643 0.500 0.723
In 1a 0.776 0.000 0.647
In 1a 0.397 0.000 0.630
Cu 1b 0.303 0.500 0.921
Cu 1b 0.159 0.500 0.132
Cu 1b 0.212 0.500 0.520
Cu 1b 0.135 0.500 0.757
Cu 1b 0.895 0.500 0.977
Cu 1a 0.881 0.000 0.095
Cu 1a 0.040 0.000 0.030
Cu 1b 0.714 0.500 0.146
Cu 1b 0.674 0.500 0.536
Cu 1a 0.701 0.000 0.817
P 1b 0.993 0.500 0.101
P 1a 0.221 0.000 0.191
P 1b 0.466 0.500 0.309
P 1a 0.278 0.000 0.475
P 1b 0.079 0.500 0.610
P 1a 0.377 0.000 0.932
P 1b 0.590 0.500 0.044
P 1a 0.764 0.000 0.206
P 1b 0.972 0.500 0.355
P 1a 0.728 0.000 0.476
P 1b 0.513 0.500 0.598
P 1a 0.828 0.000 0.917
Na has 3 to 6 P at 2.79–3.37 Å; Li has 2 to 4 P at 2.39–2.73 Å; In has 1 to 4 P at 2.57–3.02 Å; Cu has 1 to 4 P at 2.28–2.78 Å; In–Cu contacts of 2.56–2.60 Å; Cu–Cu contacts of 2.47 Å.
Volume 17.97 Å³/atom. Energy +6.0 meV/atom.
By those neighbours, the Na polyhedra share corners and edges with one another and form a three-dimensional network; the Li polyhedra share corners and edges with one another and form chains; the In polyhedra share corners with one another and form isolated groups and chains; the Cu polyhedra share corners and edges with one another and form chains. All the bonds between cations and anions together form a three-dimensional network.

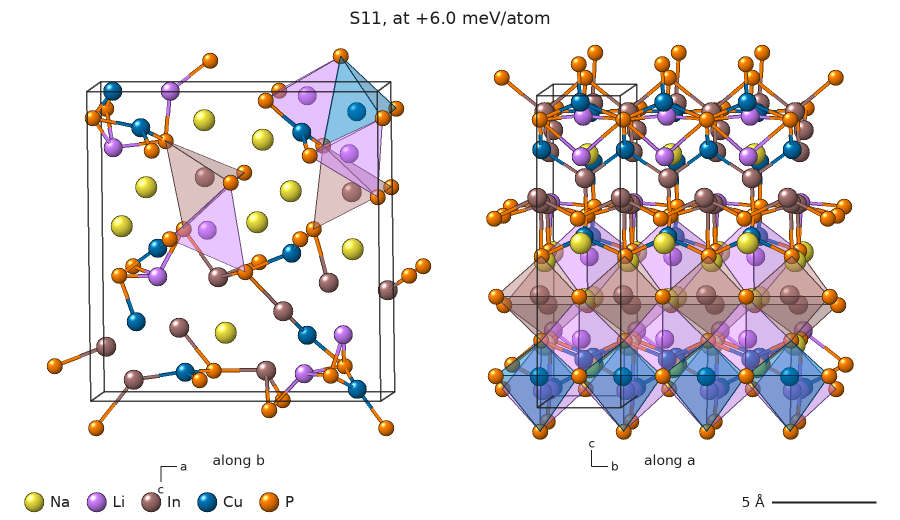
S11, at +6.0 meV/atom, seen along b (left) and along a (right), with its conventional cell outlined. Polyhedra are drawn round Li, In and Cu where four to nine neighbours enclose it, and the bonds of Na are left out.

S12, with 48 atoms in the cell that was calculated:
Pm; a 14.194, b 4.045, c 15.029, α 90.0, β 90.1, γ 90.0
Na 1a 0.378 0.000 0.886
Na 1a 0.177 0.000 0.682
Na 1b 0.065 0.500 0.539
Na 1a 0.438 0.000 0.206
Na 1a 0.673 0.000 0.666
Na 1b 0.555 0.500 0.814
Na 1b 0.532 0.500 0.549
Na 1a 0.883 0.000 0.479
Li 1b 0.186 0.500 0.374
Li 1a 0.163 0.000 0.875
Li 1b 0.038 0.500 0.792
Li 1a 0.384 0.000 0.539
Li 1b 0.708 0.500 0.957
Li 1a 0.877 0.000 0.789
Li 1a 0.707 0.000 0.078
Li 1a 0.845 0.000 0.203
In 1b 0.553 0.500 0.067
In 1b 0.356 0.500 0.695
In 1b 0.004 0.500 0.149
In 1b 0.254 0.500 0.207
In 1b 0.977 0.500 0.331
In 1a 0.122 0.000 0.059
In 1b 0.860 0.500 0.648
In 1a 0.639 0.000 0.278
In 1b 0.773 0.500 0.355
In 1b 0.395 0.500 0.371
Cu 1a 0.300 0.000 0.067
Cu 1b 0.243 0.500 0.968
Cu 1a 0.211 0.000 0.483
Cu 1a 0.129 0.000 0.244
Cu 1a 0.885 0.000 0.024
Cu 1b 0.880 0.500 0.909
Cu 1b 0.043 0.500 0.972
Cu 1a 0.713 0.000 0.856
Cu 1a 0.672 0.000 0.466
Cu 1b 0.697 0.500 0.185
P 1a 0.991 0.000 0.906
P 1b 0.224 0.500 0.811
P 1a 0.468 0.000 0.690
P 1b 0.277 0.500 0.528
P 1a 0.078 0.000 0.393
P 1b 0.371 0.500 0.070
P 1a 0.588 0.000 0.956
P 1b 0.763 0.500 0.796
P 1a 0.972 0.000 0.649
P 1b 0.727 0.500 0.527
P 1a 0.511 0.000 0.404
P 1b 0.824 0.500 0.086
Na has 3 to 6 P at 2.79–3.43 Å; Li has 2 to 5 P at 2.39–3.09 Å; In has 1 to 4 P at 2.56–2.96 Å; Cu has 1 to 4 P at 2.26–2.78 Å; In–Cu contacts of 2.53–2.60 Å; Cu–Cu contacts of 2.50 Å.
Volume 17.98 Å³/atom. Energy +6.2 meV/atom.
By those neighbours, the Na polyhedra share corners and edges with one another and form a three-dimensional network; the Li polyhedra share corners and edges with one another and form chains; the In polyhedra share corners with one another and form isolated groups and chains; the Cu polyhedra share corners and edges with one another and form chains. All the bonds between cations and anions together form a three-dimensional network.

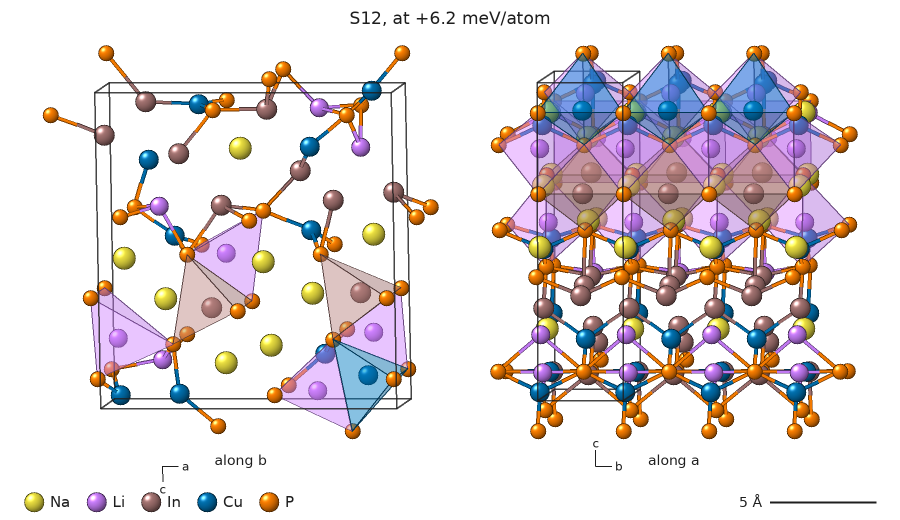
S12, at +6.2 meV/atom, seen along b (left) and along a (right), with its conventional cell outlined. Polyhedra are drawn round Li, In and Cu where four to nine neighbours enclose it, and the bonds of Na are left out.

S13, with 48 atoms in the cell that was calculated:
Pm; a 14.356, b 4.031, c 15.267, α 90.0, β 90.7, γ 90.0
Na 1a 0.486 0.000 0.881
Na 1a 0.170 0.000 0.331
Na 1b 0.021 0.500 0.235
Na 1b 0.047 0.500 0.480
Na 1a 0.363 0.000 0.126
Na 1a 0.660 0.000 0.342
Na 1b 0.543 0.500 0.203
Na 1b 0.520 0.500 0.456
Li 1b 0.210 0.500 0.627
Li 1a 0.148 0.000 0.139
Li 1a 0.366 0.000 0.475
Li 1b 0.681 0.500 0.050
Li 1a 0.860 0.000 0.222
Li 1a 0.851 0.000 0.509
Li 1a 0.692 0.000 0.933
Li 1a 0.832 0.000 0.808
In 1b 0.344 0.500 0.315
In 1b 0.984 0.500 0.864
In 1b 0.312 0.500 0.799
In 1a 0.167 0.000 0.779
In 1b 0.976 0.500 0.679
In 1a 0.104 0.000 0.960
In 1b 0.845 0.500 0.361
In 1a 0.639 0.000 0.725
In 1b 0.778 0.500 0.644
In 1b 0.465 0.500 0.686
Cu 1a 0.284 0.000 0.937
Cu 1b 0.224 0.500 0.043
Cu 1b 0.507 0.500 0.018
Cu 1a 0.196 0.000 0.519
Cu 1a 0.874 0.000 0.980
Cu 1b 0.861 0.500 0.097
Cu 1b 0.025 0.500 0.039
Cu 1a 0.698 0.000 0.154
Cu 1a 0.671 0.000 0.543
Cu 1b 0.702 0.500 0.811
P 1a 0.971 0.000 0.103
P 1b 0.215 0.500 0.197
P 1a 0.456 0.000 0.324
P 1b 0.252 0.500 0.467
P 1a 0.083 0.000 0.628
P 1b 0.359 0.500 0.961
P 1a 0.574 0.000 0.056
P 1b 0.752 0.500 0.212
P 1a 0.955 0.000 0.372
P 1b 0.719 0.500 0.479
P 1a 0.516 0.000 0.593
P 1b 0.806 0.500 0.924
Na has 3 to 6 P at 2.85–3.28 Å; Li has 2 to 4 P at 2.40–2.80 Å; In has 1 to 4 P at 2.56–2.92 Å; Cu has 1 to 4 P at 2.27–2.73 Å; In–Cu contacts of 2.57 Å.
Volume 18.41 Å³/atom. Energy +6.9 meV/atom.
By those neighbours, the Na polyhedra share corners, edges and faces with one another and form chains; the Li polyhedra share corners and edges with one another and form chains; the In polyhedra share corners with one another and form isolated groups and chains; the Cu polyhedra share corners and edges with one another and form chains. All the bonds between cations and anions together form sheets.

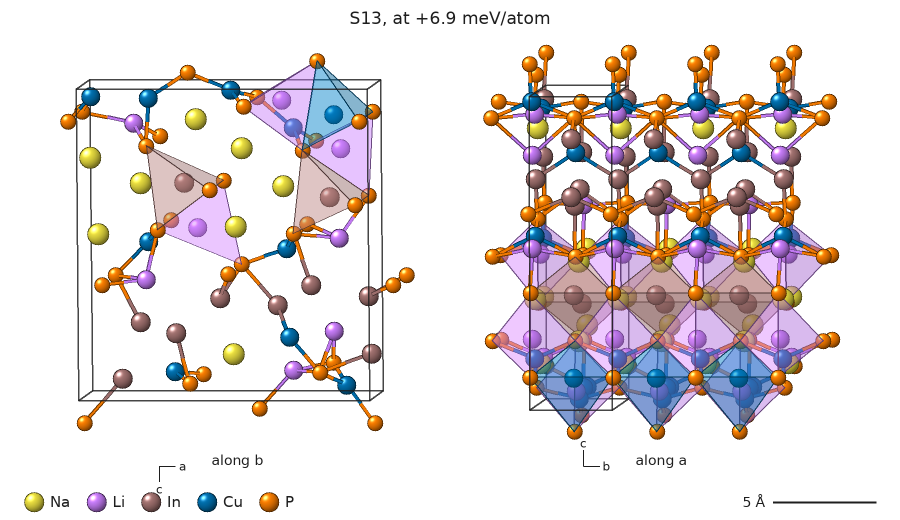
S13, at +6.9 meV/atom, seen along b (left) and along a (right), with its conventional cell outlined. Polyhedra are drawn round Li, In and Cu where four to nine neighbours enclose it, and the bonds of Na are left out.

S14, with 48 atoms in the cell that was calculated:
Pm; a 14.147, b 4.043, c 15.047, α 90.0, β 90.6, γ 90.0
Na 1a 0.380 0.000 0.106
Na 1a 0.172 0.000 0.317
Na 1b 0.062 0.500 0.464
Na 1a 0.441 0.000 0.793
Na 1a 0.671 0.000 0.334
Na 1b 0.554 0.500 0.183
Na 1b 0.529 0.500 0.448
Na 1a 0.883 0.000 0.524
Li 1b 0.188 0.500 0.626
Li 1b 0.032 0.500 0.219
Li 1a 0.381 0.000 0.457
Li 1b 0.716 0.500 0.044
Li 1b 0.061 0.500 0.049
Li 1a 0.875 0.000 0.216
Li 1a 0.711 0.000 0.922
Li 1a 0.846 0.000 0.798
In 1b 0.557 0.500 0.933
In 1b 0.350 0.500 0.301
In 1b 0.004 0.500 0.857
In 1b 0.255 0.500 0.793
In 1b 0.980 0.500 0.675
In 1a 0.120 0.000 0.941
In 1b 0.857 0.500 0.355
In 1a 0.639 0.000 0.720
In 1b 0.775 0.500 0.645
In 1b 0.395 0.500 0.627
Cu 1a 0.299 0.000 0.926
Cu 1b 0.246 0.500 0.030
Cu 1a 0.159 0.000 0.120
Cu 1a 0.210 0.000 0.515
Cu 1a 0.136 0.000 0.754
Cu 1a 0.892 0.000 0.976
Cu 1b 0.893 0.500 0.101
Cu 1a 0.712 0.000 0.146
Cu 1a 0.671 0.000 0.533
Cu 1b 0.698 0.500 0.813
P 1a 0.988 0.000 0.101
P 1b 0.214 0.500 0.182
P 1a 0.462 0.000 0.304
P 1b 0.274 0.500 0.468
P 1a 0.078 0.000 0.608
P 1b 0.374 0.500 0.931
P 1a 0.591 0.000 0.042
P 1b 0.763 0.500 0.205
P 1a 0.971 0.000 0.355
P 1b 0.725 0.500 0.474
P 1a 0.510 0.000 0.593
P 1b 0.825 0.500 0.913
Na has 3 to 6 P at 2.79–3.36 Å; Li has 2 to 5 P at 2.37–3.01 Å (uncounted ones from 2.94); In has 1 to 4 P at 2.57–3.06 Å; Cu has 1 to 3 P at 2.28–2.45 Å; In–Cu contacts of 2.55–2.59 Å.
Volume 17.93 Å³/atom. Energy +7.0 meV/atom.
By those neighbours, the Na polyhedra share corners and edges with one another and form a three-dimensional network; the Li polyhedra share corners and edges with one another and form chains; the In polyhedra share corners with one another and form isolated groups and chains; the Cu polyhedra share corners with one another and form chains. All the bonds between cations and anions together form a three-dimensional network.

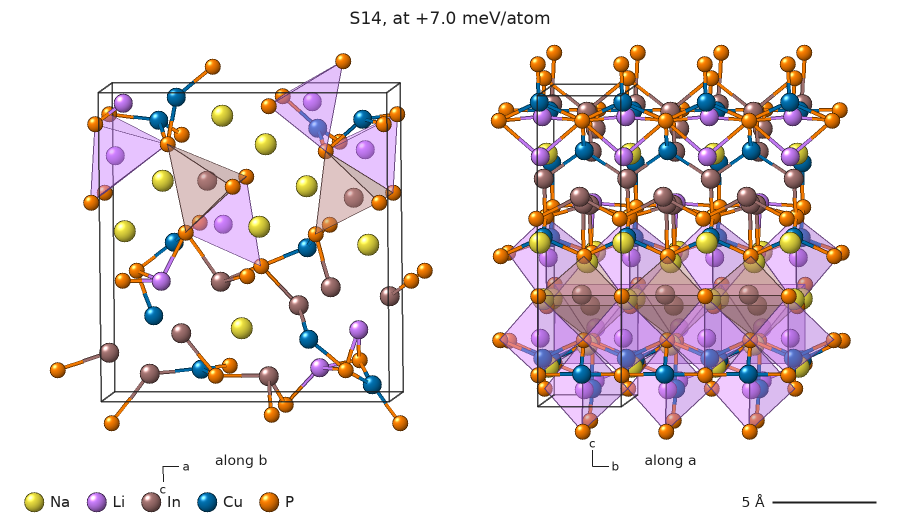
S14, at +7.0 meV/atom, seen along b (left) and along a (right), with its conventional cell outlined. Polyhedra are drawn round Li and In where four to nine neighbours enclose it, and the bonds of Na are left out.

S17, with 48 atoms in the cell that was calculated:
Pm; a 14.544, b 4.011, c 15.529, α 90.0, β 95.5, γ 90.0
Na 1b 0.179 0.500 0.343
Na 1a 0.026 0.000 0.207
Na 1a 0.075 0.000 0.478
Na 1b 0.375 0.500 0.129
Na 1b 0.671 0.500 0.341
Na 1a 0.545 0.000 0.205
Na 1a 0.547 0.000 0.474
Na 1b 0.850 0.500 0.816
Li 1b 0.430 0.500 0.926
Li 1b 0.237 0.500 0.560
Li 1b 0.377 0.500 0.460
Li 1a 0.662 0.000 0.040
Li 1a 0.922 0.000 0.978
Li 1b 0.858 0.500 0.222
Li 1b 0.903 0.500 0.510
Li 1b 0.640 0.500 0.907
In 1a 0.359 0.000 0.323
In 1a 0.059 0.000 0.864
In 1a 0.305 0.000 0.793
In 1b 0.162 0.500 0.761
In 1a 0.981 0.000 0.684
In 1b 0.075 0.500 0.005
In 1a 0.862 0.000 0.355
In 1b 0.637 0.500 0.688
In 1a 0.782 0.000 0.650
In 1a 0.488 0.000 0.737
Cu 1b 0.251 0.500 0.957
Cu 1a 0.210 0.000 0.051
Cu 1a 0.390 0.000 0.576
Cu 1a 0.484 0.000 0.020
Cu 1b 0.188 0.500 0.148
Cu 1b 0.799 0.500 0.993
Cu 1a 0.843 0.000 0.108
Cu 1b 0.691 0.500 0.149
Cu 1b 0.728 0.500 0.537
Cu 1a 0.668 0.000 0.794
P 1b 0.930 0.500 0.088
P 1a 0.220 0.000 0.207
P 1b 0.469 0.500 0.325
P 1a 0.271 0.000 0.466
P 1b 0.061 0.500 0.613
P 1a 0.332 0.000 0.963
P 1b 0.557 0.500 0.053
P 1a 0.743 0.000 0.216
P 1b 0.971 0.500 0.360
P 1a 0.748 0.000 0.474
P 1b 0.473 0.500 0.604
P 1a 0.760 0.000 0.918
Na has 2 to 6 P at 2.83–3.32 Å; Li has 3 or 4 P at 2.41–3.02 Å; In has 0 to 4 P at 2.55–2.87 Å; Cu has 1 to 3 P at 2.23–2.41 Å.
Volume 18.79 Å³/atom. Energy +8.0 meV/atom.
By those neighbours, the Na polyhedra share corners and edges with one another and form chains; the Li polyhedra share corners and edges with one another and form chains; the In polyhedra share corners with one another and form isolated groups and chains; the Cu polyhedra share corners with one another and form chains. All the bonds between cations and anions together form isolated groups and sheets.

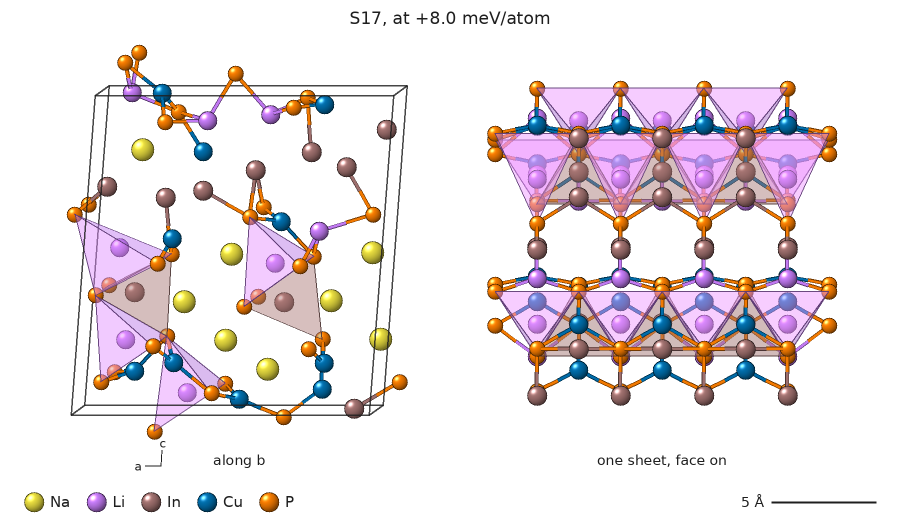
S17, at +8.0 meV/atom, seen along b (left) and as one sheet, face on (right), with its conventional cell outlined. Polyhedra are drawn round Li and In where four to nine neighbours enclose it, and the bonds of Na are left out.

S19, with 48 atoms in the cell that was calculated:
P1; a 4.011, b 14.528, c 15.182, α 88.2, β 90.0, γ 90.0
Na 0.022 0.832 0.346
Na 0.521 0.971 0.203
Na 0.522 0.950 0.494
Na 0.021 0.618 0.125
Na 0.021 0.323 0.349
Na 0.521 0.447 0.206
Na 0.521 0.456 0.463
Na 0.021 0.137 0.808
Li 0.522 0.799 0.649
Li 0.021 0.554 0.932
Li 0.022 0.620 0.470
Li 0.521 0.325 0.043
Li 0.520 0.061 0.965
Li 0.021 0.136 0.222
Li 0.021 0.326 0.578
Li 0.021 0.150 0.501
In 0.522 0.641 0.325
In 0.522 0.875 0.870
In 0.522 0.669 0.800
In 0.522 0.992 0.707
In 0.022 0.904 0.013
In 0.521 0.142 0.360
In 0.522 0.332 0.774
In 0.521 0.188 0.648
In 0.022 0.484 0.769
In 0.522 0.608 0.620
Cu 0.021 0.735 0.930
Cu 0.522 0.780 0.053
Cu 0.521 0.499 0.022
Cu 0.022 0.804 0.156
Cu 0.022 0.787 0.534
Cu 0.022 0.808 0.770
Cu 0.020 0.195 0.991
Cu 0.520 0.147 0.104
Cu 0.021 0.298 0.152
Cu 0.023 0.350 0.916
P 0.021 0.063 0.079
P 0.522 0.776 0.214
P 0.022 0.530 0.326
P 0.522 0.731 0.480
P 0.022 0.898 0.638
P 0.521 0.650 0.971
P 0.021 0.426 0.053
P 0.521 0.251 0.219
P 0.021 0.033 0.367
P 0.521 0.258 0.487
P 0.022 0.500 0.597
P 0.520 0.228 0.914
Na has 2 to 6 P at 2.84–3.36 Å; Li has 3 or 4 P at 2.44–2.85 Å; In has 1 to 4 P at 2.54–4.06 Å (uncounted ones from 4.07); Cu has 1 to 3 P at 2.22–2.68 Å; In–Cu contacts of 2.59 Å; Cu–Cu contacts of 2.49 Å.
Volume 18.42 Å³/atom. Energy +8.3 meV/atom.
By those neighbours, the Na polyhedra share corners and edges with one another and form chains; the Li polyhedra share corners and edges with one another and form chains; the In polyhedra share corners and edges with one another and form isolated groups and chains; the Cu polyhedra share corners and edges with one another and form chains. All the bonds between cations and anions together form a three-dimensional network.

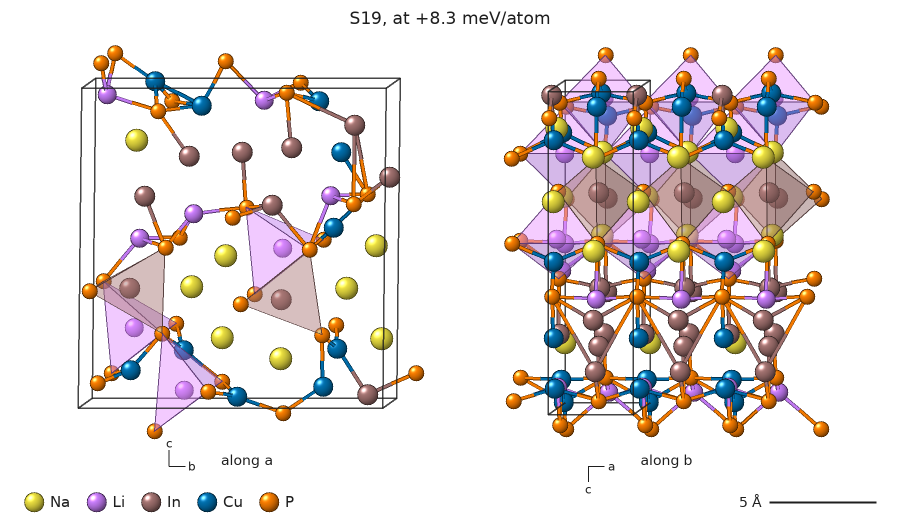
S19, at +8.3 meV/atom, seen along a (left) and along b (right), with its conventional cell outlined. Polyhedra are drawn round Li and In where four to nine neighbours enclose it, and the bonds of Na are left out.

S23, with 48 atoms in the cell that was calculated:
Pm; a 14.367, b 4.028, c 15.326, α 90.0, β 92.1, γ 90.0
Na 1a 0.170 0.000 0.339
Na 1b 0.029 0.500 0.208
Na 1b 0.054 0.500 0.480
Na 1a 0.377 0.000 0.117
Na 1a 0.670 0.000 0.347
Na 1b 0.544 0.500 0.208
Na 1b 0.531 0.500 0.471
Na 1a 0.878 0.000 0.821
Li 1b 0.210 0.500 0.630
Li 1a 0.445 0.000 0.916
Li 1a 0.377 0.000 0.487
Li 1b 0.675 0.500 0.050
Li 1b 0.940 0.500 0.979
Li 1a 0.861 0.000 0.223
Li 1a 0.674 0.000 0.548
Li 1a 0.858 0.000 0.502
In 1b 0.355 0.500 0.329
In 1b 0.090 0.500 0.863
In 1b 0.289 0.500 0.800
In 1b 0.000 0.500 0.690
In 1a 0.094 0.000 0.004
In 1b 0.854 0.500 0.359
In 1a 0.661 0.000 0.730
In 1b 0.794 0.500 0.657
In 1b 0.580 0.500 0.848
In 1b 0.444 0.500 0.690
Cu 1a 0.262 0.000 0.925
Cu 1b 0.223 0.500 0.051
Cu 1b 0.500 0.500 0.012
Cu 1a 0.193 0.000 0.151
Cu 1a 0.206 0.000 0.522
Cu 1a 0.167 0.000 0.762
Cu 1a 0.813 0.000 0.002
Cu 1b 0.851 0.500 0.109
Cu 1a 0.696 0.000 0.155
Cu 1a 0.667 0.000 0.922
P 1a 0.944 0.000 0.089
P 1b 0.225 0.500 0.207
P 1a 0.466 0.000 0.331
P 1b 0.262 0.500 0.474
P 1a 0.091 0.000 0.624
P 1b 0.347 0.500 0.961
P 1a 0.570 0.000 0.052
P 1b 0.744 0.500 0.220
P 1a 0.964 0.000 0.364
P 1b 0.742 0.500 0.487
P 1a 0.514 0.000 0.612
P 1b 0.771 0.500 0.922
Na has 2 to 6 P at 2.82–3.48 Å; Li has 3 or 4 P at 2.41–2.75 Å; In has 1 to 6 P at 2.56–4.71 Å (uncounted ones from 3.73); Cu has 1 to 3 P at 2.23–2.51 Å; Cu–Cu contacts of 2.39 Å.
Volume 18.46 Å³/atom. Energy +9.2 meV/atom.
By those neighbours, the Na polyhedra share corners and edges with one another and form chains; the Li polyhedra share corners and edges with one another and form chains; the In polyhedra share corners and edges with one another and form chains; the Cu polyhedra share corners and edges with one another and form chains. All the bonds between cations and anions together form a three-dimensional network.

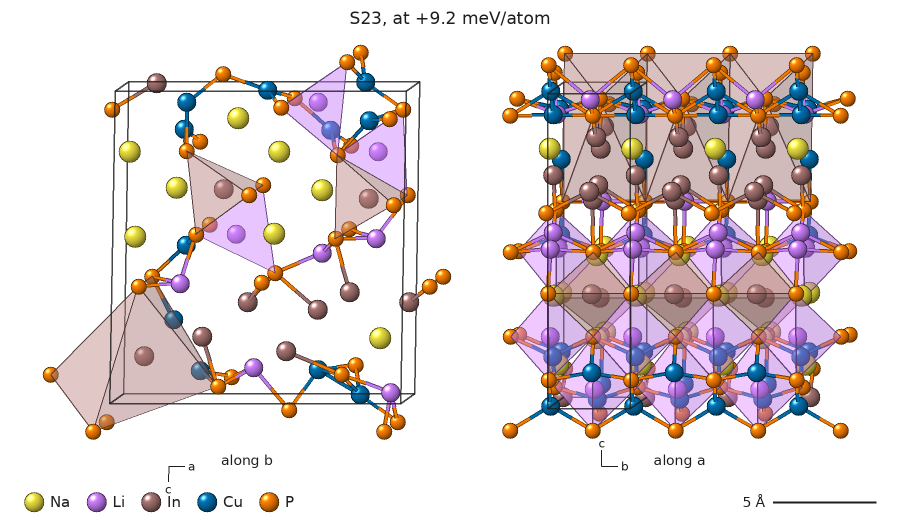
S23, at +9.2 meV/atom, seen along b (left) and along a (right), with its conventional cell outlined. Polyhedra are drawn round Li and In where four to nine neighbours enclose it, and the bonds of Na are left out.

The lowest state's formation energy from the elements is -0.353 eV per atom. It lies at +86.8 meV/atom against the lowest mixture of the competing phases that were tried. At 0 K in this potential, Na4Li4In5Cu5P6 is unstable against decomposition into InP, In3Cu7, NaCu2P2, Li3InP2 and Na2LiInP2. In this potential, at 100, 200, 300, 450, 600 and 750 K Na4Li4In5Cu5P6 is unstable, and would split into In3Cu7, InP, Li3InP2, Na2LiInP2 and NaCu2P2; at 900 K it is unstable, and would split into Cu3P, In3Cu7, InP, Li3InP2 and Na2LiInP2.
